# Bound pairs of defects: Zn4HI7, polymorph S24

The nominal charges in Zn4HI7 are Zn +2, H -1 and I -1.

Defects of opposite charge attract, and two antisites that undo each other can sit side by side. So the cheapest neutral exchanges or pairs of vacancies were put in one cell and relaxed, the first on its chosen site and the second on the nearest site of its kind. A vacancy near its own interstitial wasn't tried. Such a pair may heal, but where it doesn't it can be much cheaper than the two apart. Such a cell is neutral, but its dipole still meets its images. That is taken away as for two point charges, of the size that the two have when apart, in the static permittivity, and half of it joins the error bar, taken at their nominal charges if those are larger.

The supercell of 72 atoms, the settings of VASP's r²SCAN+rVV10, the formation energy and the crystal's chemical potentials are those of the native point defects. There the perfect cell's energy was −1288.7389 eV, and HSE06's band edges gave E_v = 0.097 eV and a gap of 4.06 eV.

## The H-on-I antisite with the I-on-H antisite

The two sites are 5.11 Å apart in the perfect crystal. VASP printed this energy after each step of the relaxation, in eV, and then these last iterations.

```
   1 F= -.12634384E+04 E0= -.12634384E+04  d E =-.452487E-12
   1 F= -.12729191E+04 E0= -.12729191E+04  d E =-.127292E+04
   2 F= -.12764155E+04 E0= -.12764155E+04  d E =-.127642E+04
   3 F= -.12806830E+04 E0= -.12806830E+04  d E =-.128068E+04
   4 F= -.12837843E+04 E0= -.12837843E+04  d E =-.128378E+04
   5 F= -.12856635E+04 E0= -.12856635E+04  d E =-.128566E+04
   6 F= -.12871281E+04 E0= -.12871281E+04  d E =-.128713E+04
   7 F= -.12872914E+04 E0= -.12872914E+04  d E =-.128729E+04
   8 F= -.12874481E+04 E0= -.12874481E+04  d E =-.128745E+04
   9 F= -.12875492E+04 E0= -.12875492E+04  d E =-.128755E+04
  10 F= -.12875855E+04 E0= -.12875855E+04  d E =-.128759E+04
  11 F= -.12876262E+04 E0= -.12876262E+04  d E =-.128763E+04
  12 F= -.12877270E+04 E0= -.12877270E+04  d E =-.128773E+04
  13 F= -.12878060E+04 E0= -.12878060E+04  d E =-.128781E+04
  14 F= -.12878842E+04 E0= -.12878842E+04  d E =-.128788E+04
  15 F= -.12879664E+04 E0= -.12879664E+04  d E =-.128797E+04
  16 F= -.12880352E+04 E0= -.12880352E+04  d E =-.128804E+04
  17 F= -.12880922E+04 E0= -.12880922E+04  d E =-.128809E+04
  18 F= -.12881334E+04 E0= -.12881334E+04  d E =-.128813E+04
  19 F= -.12881669E+04 E0= -.12881669E+04  d E =-.128817E+04
  20 F= -.12881977E+04 E0= -.12881977E+04  d E =-.128820E+04
  21 F= -.12882231E+04 E0= -.12882231E+04  d E =-.128822E+04
  22 F= -.12882417E+04 E0= -.12882417E+04  d E =-.128824E+04
  23 F= -.12882599E+04 E0= -.12882599E+04  d E =-.128826E+04
  24 F= -.12882754E+04 E0= -.12882754E+04  d E =-.128828E+04
  25 F= -.12882785E+04 E0= -.12882785E+04  d E =-.128828E+04
  26 F= -.12882960E+04 E0= -.12882960E+04  d E =-.128830E+04
  27 F= -.12882888E+04 E0= -.12882888E+04  d E =-.128829E+04
  28 F= -.12883035E+04 E0= -.12883035E+04  d E =-.128830E+04
  29 F= -.12883028E+04 E0= -.12883028E+04  d E =-.128830E+04
  30 F= -.12883076E+04 E0= -.12883076E+04  d E =-.128831E+04
   1 F= -.12883086E+04 E0= -.12883086E+04  d E =-.117181E-15

       N       E                     dE             d eps       ncg     rms          rms(c)
...
DAV:   2    -0.128835810210E+04    0.84972E-01   -0.47555E-01   632   0.257E+00    0.131E+00
DAV:   3    -0.128831373844E+04    0.44364E-01   -0.12538E-01   644   0.988E-01    0.762E-01
DAV:   4    -0.128830769751E+04    0.60409E-02   -0.68382E-02   688   0.126E+00    0.325E-01
DAV:   5    -0.128830886316E+04   -0.11657E-02   -0.21453E-02   744   0.391E-01    0.443E-01
DAV:   6    -0.128830875838E+04    0.10477E-03   -0.17070E-03   648   0.115E-01    0.336E-01
DAV:   7    -0.128830863998E+04    0.11840E-03   -0.25857E-04   376   0.144E-01
   1 F= -.12883086E+04 E0= -.12883086E+04  d E =-.117181E-15

  free  energy   TOTEN  =     -1288.30863998 eV
  energy  without entropy=    -1288.30863998  energy(sigma->0) =    -1288.30863998
```

With the other k-point the same atoms gave this.

```
   1 F= -.12882066E+04 E0= -.12882066E+04  d E =-.431221E-15
```

Among the native defects, the two relaxed states gave these values.

| State | E_defect − E_perfect (eV) | Far atoms' constant (V) | E_corr (eV) | E_f against the pure elements, at E_F = 0 (eV) |
|---|---|---|---|---|
| H-on-I antisite at 0 | 22.484 | 0.000 | 0.000 | 1.54 |
| I-on-H antisite at 0 | −21.931 | 0.000 | 0.000 | −0.99 |

The pair's cell lies −1288.3086 − (−1288.7389) = 0.430 eV from the perfect one, and its largest force ended at 0.075 eV/Å. The relaxation and the second sampling of k took 44 min of wall time on 16 CPU cores. Far apart the two are cheapest at charges 0 and 0, where they cost (22.484) + (0.000) + (−21.931) + (0.000) = 0.553 eV, counting each one's difference and its correction. Their binding energy is 0.553 − (0.430) = 0.12 ± 0.01 eV, where a positive value means that they attract. The error bar covers the k-points, the corrections and the three relaxations, and leaves out strain between images and the functional. An exchange adds and removes nothing, so the pair costs 0.43 eV under any conditions.

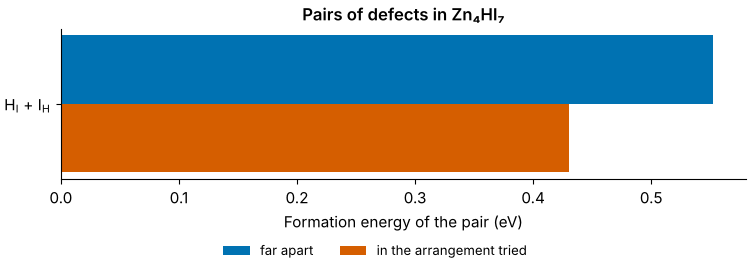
Each neutral pair's formation energy with its two defects far apart, and with the second on the nearest site of its kind to the first one's chosen site, which needn't be the closest pair in the crystal. The difference is their binding energy. A subscript is the site.

One arrangement of each pair was tried: the first defect on its chosen site, and the second on the nearest to that, which needn't be its own best. Another may bind more strongly.
